# Powder patterns and thermal motion: TlAgAs3AuO9, polymorph S32

DFT here is VASP in r²SCAN+rVV10.

The nominal charges in TlAgAs3AuO9 are Tl +1, Ag +1, As +5, Au +1 and O -2.

The phonons here are calculated in the learned interatomic potential that was used for the structure search.

A powder pattern is how a laboratory would recognise the phase. The lines' places follow from the cell by Bragg's law, λ = 2d sin θ, and their strengths from the structure factor F = Σ f·exp(−2π² g·U·g)·exp(2πi g·r), summed over the atoms. Here g is the reciprocal vector of length 1/d, r an atom's place, U its tensor of mean square displacements, and f its scattering strength. For X-rays f starts at the atomic number and falls with sin θ/λ, and for neutrons it's a fixed length, which doesn't grow with the atomic number. Both come from standard tables for neutral, natural atoms. The wavelength is set to λ = 1.5406 Å (copper Kα₁) throughout.

Polymorph S32's values are those of ordering S32 (C2/m, 30 atoms) alone. It stands for 100% of the weight at 300 K, which is its own and that of any other orderings that weren't calculated and are assigned to it. It is periodic, so disorder among the sites isn't included.

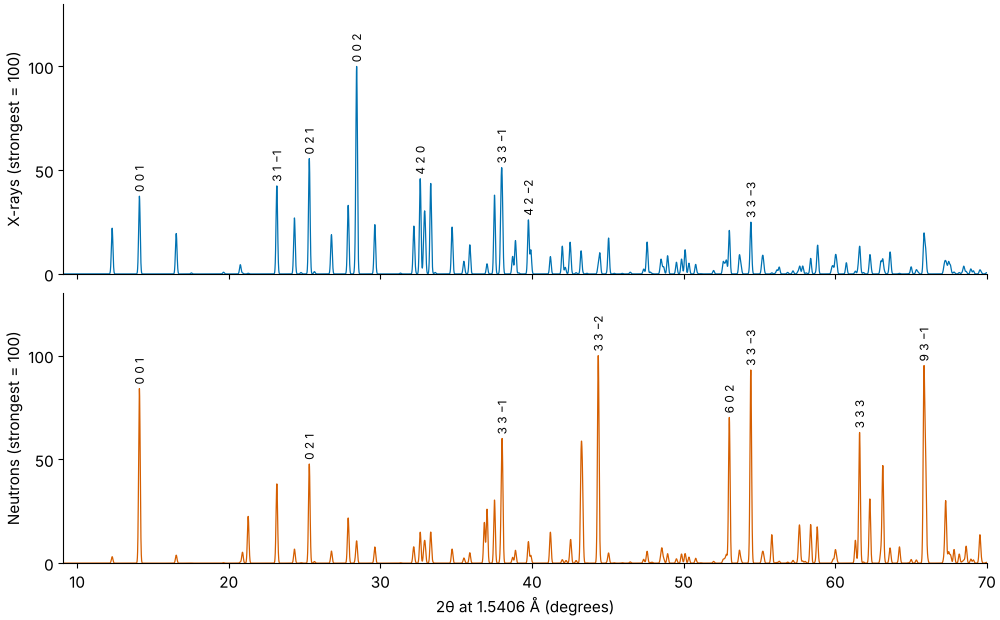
The calculated powder pattern of S32, for X-rays (top) and neutrons (bottom). Lines are given a full width of 0.12°, and some strong peaks are labelled, in the conventional cell of S32, by the reflection that adds the most at their top.

## Polymorph S32

DFT's static cell, in C2/m, has a = 14.684, b = 8.462 and c = 6.412 Å, with α = 90.0°, β = 102.9° and γ = 90.0°. The thermal strain comes from the learned potential's phonons in twelve strained cells. To first order it is the elastic compliance times Σ E·γ/V, where E is a mode's energy with its zero-point part, γ its Grüneisen tensor and V the volume. At 300 K that gives 0.39%, 0.34% and 0.36% along a, b and c. The cell then has a = 14.742, b = 8.490 and c = 6.435 Å, with α = 90.0°, β = 102.9° and γ = 90.0°, which is 1.1% larger in volume. The fractional coordinates are left as DFT's.

### Thermal motion

An atom of mass m has U = Σ E·e·e*/(m·ω²), averaged over the mesh's wave vectors and summed over the branches, where E is a mode's energy with its zero-point part and e the atom's part of its eigenvector. These come from the learned potential's harmonic phonons, on a mesh of 10×8×8. A finite mesh misses a little of the longest waves' motion. At 300 K the distinct sites have the following, in Å², with B = 8π²U for the mean.

| Element and Wyckoff letter | x | y | z | Least U | Middle | Greatest | Mean U | B |
| --- | --- | --- | --- | --- | --- | --- | --- | --- |
| O i | 0.6408 | 0.0000 | 0.6541 | 0.0044 | 0.0049 | 0.0079 | 0.0057 | 0.45 |
| O j | 0.9548 | 0.6878 | 0.6750 | 0.0044 | 0.0050 | 0.0079 | 0.0058 | 0.45 |
| O j | 0.7849 | 0.8083 | 0.6682 | 0.0045 | 0.0050 | 0.0088 | 0.0061 | 0.48 |
| O i | 0.6935 | 0.0000 | 0.3347 | 0.0044 | 0.0051 | 0.0080 | 0.0059 | 0.46 |
| O j | 0.8824 | 0.8066 | 0.3453 | 0.0047 | 0.0048 | 0.0085 | 0.0060 | 0.47 |
| O i | 0.9769 | 0.0000 | 0.6674 | 0.0049 | 0.0051 | 0.0078 | 0.0059 | 0.47 |
| As j | 0.6682 | 0.8309 | 0.4962 | 0.0038 | 0.0039 | 0.0043 | 0.0040 | 0.32 |
| As h | 0.5000 | 0.3364 | 0.5000 | 0.0037 | 0.0041 | 0.0044 | 0.0041 | 0.32 |
| Ag i | 0.6666 | 0.0000 | 0.9942 | 0.0045 | 0.0139 | 0.0223 | 0.0136 | 1.07 |
| Au g | 0.5000 | 0.1853 | 0.0000 | 0.0040 | 0.0072 | 0.0078 | 0.0063 | 0.50 |
| Tl i | 0.6321 | 0.5000 | 0.0234 | 0.0093 | 0.0136 | 0.0171 | 0.0133 | 1.05 |

| T (K) | Mean U of O | Mean U of As | Mean U of Ag | Mean U of Au | Mean U of Tl |
| --- | --- | --- | --- | --- | --- |
| 0 | 0.0026 | 0.0010 | 0.0020 | 0.0010 | 0.0015 |
| 100 | 0.0032 | 0.0017 | 0.0048 | 0.0023 | 0.0046 |
| 200 | 0.0045 | 0.0028 | 0.0091 | 0.0043 | 0.0089 |
| 300 | 0.0059 | 0.0040 | 0.0136 | 0.0063 | 0.0133 |
| 400 | 0.0075 | 0.0053 | 0.0180 | 0.0084 | 0.0177 |
| 600 | 0.0107 | 0.0078 | 0.0269 | 0.0126 | 0.0266 |
| 900 | 0.0157 | 0.0116 | 0.0403 | 0.0188 | 0.0398 |

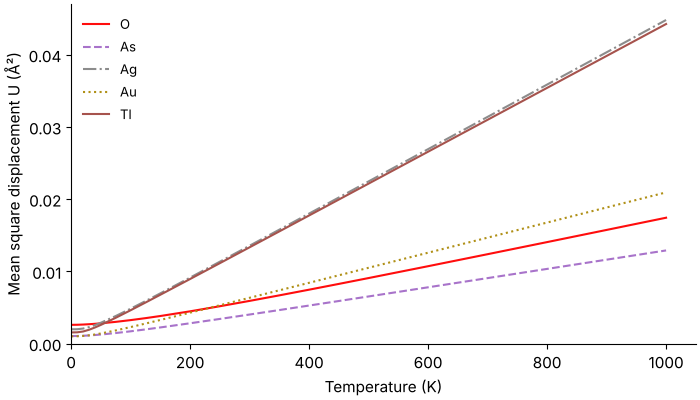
The harmonic mean square displacement along one direction in S32, averaged over directions and over each element's atoms. What remains at 0 K is zero-point motion.

### The strongest X-ray line, worked through

For 0 0 2, d = 3.1359 Å, so 2θ = 28.44° and sin θ/λ = 0.1594 per Å. Each element's sum is over its atoms in the calculated cell of 30, and holds their phases and thermal factors.

| Element | f (electrons) | Sum, real part | Imaginary part |
| --- | --- | --- | --- |
| O | 6.31 | −8.480 | 0.000 |
| As | 27.89 | 5.944 | 0.000 |
| Ag | 40.60 | 1.975 | 0.000 |
| Au | 70.62 | 1.983 | 0.000 |
| Tl | 72.12 | 1.868 | 0.000 |

Adding f times each sum gives |F| = 467.3 electrons. The line's strength is |F|² times the number of equivalent reflections, 2, times the Lorentz and polarisation factor (1 + cos²2θ)/(sin²θ·cos θ) = 30.3. Neutrons have the same form without the factor 1 + cos²2θ.

### Lines

From 2θ = 3.1° to 70°, 125 distinct reflections reach 1% of the strongest for X-rays or for neutrons. Reflections that overlap are listed apart.

| h k l | d (Å) | 2θ (°) | Equivalents | X-ray F (electrons) | X-ray strength (strongest = 100) | Neutron F (fm) | Neutron strength (strongest = 100) |
| --- | --- | --- | --- | --- | --- | --- | --- |
| 2 0 0 | 7.1837 | 12.31 | 2 | 93.5 | 22.6 | 8.1 | 3.1 |
| 0 0 1 | 6.2719 | 14.11 | 2 | 140.0 | 38.4 | 48.2 | 84.3 |
| 2 0 −1 | 5.3559 | 16.54 | 2 | 118.7 | 20.0 | 12.0 | 3.8 |
| 2 0 1 | 4.2742 | 20.77 | 2 | 71.7 | 4.6 | 5.4 | 0.5 |
| 0 2 0 | 4.2452 | 20.91 | 2 | 22.5 | 0.4 | 17.7 | 5.3 |
| 3 1 0 | 4.1713 | 21.28 | 4 | 14.2 | 0.3 | 26.4 | 22.6 |
| 3 1 −1 | 3.8352 | 23.17 | 4 | 175.6 | 43.5 | 37.3 | 38.3 |
| 2 2 0 | 3.6547 | 24.33 | 4 | 147.3 | 27.6 | 16.5 | 6.8 |
| 0 2 1 | 3.5156 | 25.31 | 4 | 220.4 | 57.0 | 45.5 | 47.9 |
| 4 0 −1 | 3.4699 | 25.65 | 2 | 44.7 | 1.1 | 8.4 | 0.8 |
| 2 2 −1 | 3.3269 | 26.78 | 4 | 136.4 | 19.4 | 16.7 | 5.8 |
| 3 1 1 | 3.1976 | 27.88 | 4 | 188.2 | 33.8 | 33.6 | 21.8 |
| 2 0 −2 | 3.1437 | 28.37 | 2 | 119.2 | 6.5 | 12.6 | 1.5 |
| 0 0 2 | 3.1359 | 28.44 | 2 | 467.3 | 100.0 | 33.1 | 10.2 |
| 2 2 1 | 3.0120 | 29.64 | 4 | 167.4 | 23.5 | 20.8 | 7.4 |
| 1 1 −2 | 3.0088 | 29.67 | 4 | 34.9 | 1.0 | 5.1 | 0.4 |
| 3 1 −2 | 2.7806 | 32.17 | 4 | 20.3 | 0.3 | 11.8 | 2.0 |
| 1 3 0 | 2.7768 | 32.21 | 4 | 181.8 | 23.2 | 20.8 | 6.3 |
| 4 2 0 | 2.7420 | 32.63 | 4 | 262.5 | 47.0 | 32.3 | 14.9 |
| 5 1 0 | 2.7218 | 32.88 | 4 | 164.0 | 18.0 | 21.0 | 6.2 |
| 5 1 −1 | 2.7161 | 32.95 | 4 | 180.3 | 21.7 | 23.6 | 7.8 |
| 4 2 −1 | 2.6866 | 33.32 | 4 | 261.8 | 44.7 | 33.0 | 15.0 |
| 1 3 −1 | 2.5807 | 34.73 | 4 | 197.1 | 23.1 | 23.0 | 6.8 |
| 2 2 −2 | 2.5264 | 35.50 | 4 | 100.8 | 5.8 | 13.3 | 2.2 |
| 1 3 1 | 2.4993 | 35.90 | 4 | 161.2 | 14.4 | 20.5 | 5.0 |
| 3 3 0 | 2.4365 | 36.86 | 4 | 0.9 | 0.0 | 41.4 | 19.6 |
| 6 0 −1 | 2.4253 | 37.04 | 2 | 139.0 | 5.0 | 67.7 | 26.0 |
| 6 0 0 | 2.3946 | 37.53 | 2 | 393.5 | 38.9 | 74.1 | 30.5 |
| 4 2 1 | 2.3682 | 37.96 | 4 | 254.2 | 31.6 | 33.9 | 12.5 |
| 3 3 −1 | 2.3639 | 38.04 | 4 | 271.8 | 36.0 | 71.5 | 55.3 |
| 5 1 1 | 2.3234 | 38.73 | 4 | 135.7 | 8.6 | 16.3 | 2.8 |
| 5 1 −2 | 2.3126 | 38.91 | 4 | 188.6 | 16.5 | 24.4 | 6.2 |
| 4 2 −2 | 2.2650 | 39.77 | 4 | 245.3 | 26.6 | 32.2 | 10.4 |
| 2 2 2 | 2.2563 | 39.92 | 4 | 163.5 | 11.7 | 19.3 | 3.7 |
| 3 3 1 | 2.1885 | 41.22 | 4 | 144.9 | 8.6 | 39.9 | 14.9 |
| 6 0 −2 | 2.1494 | 42.00 | 2 | 264.8 | 13.7 | 19.3 | 1.7 |
| 2 0 −3 | 2.1400 | 42.19 | 2 | 127.0 | 3.1 | 6.7 | 0.2 |
| 4 0 2 | 2.1371 | 42.25 | 2 | 34.5 | 0.2 | 16.1 | 1.2 |
| 1 3 −2 | 2.1251 | 42.51 | 4 | 184.8 | 13.0 | 16.0 | 2.3 |
| 0 4 0 | 2.1226 | 42.56 | 2 | 145.8 | 4.0 | 47.5 | 10.0 |
| 6 2 −1 | 2.1059 | 42.91 | 4 | 40.5 | 0.6 | 12.0 | 1.3 |
| 0 0 3 | 2.0906 | 43.24 | 2 | 248.8 | 11.3 | 103.6 | 46.2 |
| 6 0 1 | 2.0868 | 43.32 | 2 | 25.7 | 0.1 | 88.9 | 33.9 |
| 6 2 0 | 2.0856 | 43.35 | 4 | 33.5 | 0.4 | 16.4 | 2.3 |
| 3 3 −2 | 2.0399 | 44.37 | 4 | 106.6 | 3.9 | 110.3 | 100.0 |
| 1 3 2 | 2.0357 | 44.47 | 4 | 131.2 | 5.9 | 10.9 | 1.0 |
| 2 4 0 | 2.0356 | 44.47 | 4 | 56.1 | 1.1 | 10.6 | 0.9 |
| 3 1 −3 | 2.0347 | 44.49 | 4 | 94.4 | 3.1 | 5.3 | 0.2 |
| 0 4 1 | 2.0106 | 45.05 | 4 | 229.9 | 17.7 | 24.3 | 4.7 |
| 6 2 −2 | 1.9176 | 47.37 | 4 | 89.9 | 2.4 | 15.8 | 1.8 |
| 2 2 −3 | 1.9109 | 47.54 | 4 | 85.4 | 2.2 | 9.9 | 0.7 |
| 4 2 2 | 1.9089 | 47.60 | 4 | 221.4 | 14.5 | 27.0 | 5.3 |
| 0 2 3 | 1.8755 | 48.50 | 4 | 147.7 | 6.2 | 19.8 | 2.8 |
| 6 2 1 | 1.8727 | 48.58 | 4 | 101.7 | 2.9 | 29.8 | 6.3 |
| 5 1 2 | 1.8687 | 48.69 | 4 | 107.8 | 3.3 | 16.9 | 2.0 |
| 5 1 −3 | 1.8594 | 48.95 | 4 | 180.3 | 9.0 | 25.7 | 4.6 |
| 8 0 −1 | 1.8389 | 49.53 | 2 | 204.3 | 5.6 | 24.7 | 2.1 |
| 4 4 0 | 1.8274 | 49.86 | 4 | 158.9 | 6.7 | 24.9 | 4.2 |
| 4 2 −3 | 1.8192 | 50.10 | 4 | 213.3 | 11.9 | 26.3 | 4.6 |
| 4 4 −1 | 1.8107 | 50.35 | 4 | 143.1 | 5.3 | 20.9 | 2.9 |
| 8 0 0 | 1.7959 | 50.80 | 2 | 192.1 | 4.7 | 26.8 | 2.3 |
| 0 4 2 | 1.7578 | 51.98 | 4 | 83.0 | 1.7 | 11.6 | 0.8 |
| 3 1 3 | 1.7382 | 52.61 | 4 | 154.6 | 5.6 | 16.5 | 1.7 |
| 8 0 −2 | 1.7350 | 52.72 | 2 | 183.6 | 3.9 | 23.4 | 1.7 |
| 2 2 3 | 1.7317 | 52.83 | 4 | 165.9 | 6.4 | 25.7 | 4.0 |
| 6 0 2 | 1.7259 | 53.02 | 2 | 431.6 | 21.5 | 152.0 | 70.4 |
| 1 3 −3 | 1.7060 | 53.68 | 4 | 198.3 | 8.8 | 31.8 | 6.0 |
| 4 4 1 | 1.7031 | 53.78 | 4 | 135.7 | 4.1 | 16.0 | 1.5 |
| 3 3 −3 | 1.6843 | 54.43 | 4 | 297.9 | 19.3 | 124.2 | 90.0 |
| 7 3 −1 | 1.6834 | 54.46 | 4 | 177.2 | 6.8 | 25.1 | 3.7 |
| 4 4 −2 | 1.6634 | 55.17 | 4 | 148.1 | 4.6 | 22.7 | 2.9 |
| 7 3 0 | 1.6615 | 55.24 | 4 | 173.8 | 6.3 | 25.5 | 3.7 |
| 2 4 2 | 1.6600 | 55.30 | 4 | 81.3 | 1.4 | 16.0 | 1.5 |
| 6 2 −3 | 1.6457 | 55.82 | 4 | 51.9 | 0.6 | 49.5 | 13.7 |
| 1 3 3 | 1.6365 | 56.16 | 4 | 97.7 | 1.9 | 7.9 | 0.3 |
| 8 0 1 | 1.6325 | 56.31 | 2 | 183.0 | 3.4 | 18.2 | 0.9 |
| 2 0 −4 | 1.6088 | 57.22 | 2 | 125.0 | 1.5 | 22.1 | 1.3 |
| 6 2 2 | 1.5988 | 57.61 | 4 | 47.6 | 0.4 | 41.6 | 9.2 |
| 6 4 −1 | 1.5973 | 57.67 | 4 | 137.3 | 3.6 | 48.6 | 12.6 |
| 7 3 −2 | 1.5924 | 57.86 | 4 | 143.8 | 3.9 | 14.0 | 1.0 |
| 5 3 −3 | 1.5807 | 58.33 | 4 | 31.9 | 0.2 | 14.1 | 1.0 |
| 3 5 −1 | 1.5793 | 58.38 | 4 | 202.3 | 7.6 | 58.8 | 18.1 |
| 9 1 0 | 1.5689 | 58.81 | 4 | 134.5 | 3.3 | 56.1 | 16.3 |
| 0 0 4 | 1.5680 | 58.85 | 2 | 354.9 | 11.5 | 24.3 | 1.5 |
| 9 1 −2 | 1.5458 | 59.78 | 4 | 120.5 | 2.6 | 1.0 | 0.0 |
| 8 0 −3 | 1.5438 | 59.86 | 2 | 188.8 | 3.1 | 27.3 | 1.9 |
| 4 2 3 | 1.5404 | 60.01 | 4 | 204.7 | 7.3 | 34.0 | 5.8 |
| 7 3 1 | 1.5386 | 60.09 | 4 | 176.0 | 5.4 | 20.3 | 2.1 |
| 3 5 1 | 1.5237 | 60.74 | 4 | 180.3 | 5.5 | 2.4 | 0.0 |
| 5 1 3 | 1.5104 | 61.33 | 4 | 81.6 | 1.1 | 12.6 | 0.8 |
| 6 4 −2 | 1.5103 | 61.33 | 4 | 40.0 | 0.3 | 46.0 | 10.3 |
| 4 4 2 | 1.5060 | 61.53 | 4 | 137.9 | 3.1 | 25.9 | 3.2 |
| 3 3 3 | 1.5042 | 61.61 | 4 | 219.5 | 7.9 | 110.4 | 58.8 |
| 5 1 −4 | 1.5036 | 61.64 | 4 | 175.8 | 5.1 | 27.3 | 3.6 |
| 0 4 3 | 1.4895 | 62.28 | 4 | 227.2 | 8.3 | 80.8 | 31.0 |
| 6 4 1 | 1.4881 | 62.35 | 4 | 126.4 | 2.6 | 2.3 | 0.0 |
| 4 2 −4 | 1.4740 | 63.01 | 4 | 193.5 | 5.9 | 33.2 | 5.2 |
| 6 0 −4 | 1.4714 | 63.14 | 2 | 300.3 | 7.0 | 130.4 | 39.5 |
| 3 5 −2 | 1.4708 | 63.17 | 4 | 17.6 | 0.0 | 42.6 | 8.4 |
| 1 5 2 | 1.4692 | 63.24 | 4 | 85.7 | 1.1 | 12.0 | 0.7 |
| 5 5 0 | 1.4619 | 63.59 | 4 | 183.4 | 5.2 | 30.3 | 4.2 |
| 5 5 −1 | 1.4610 | 63.64 | 4 | 177.1 | 4.8 | 23.8 | 2.6 |
| 4 4 −3 | 1.4608 | 63.65 | 4 | 116.5 | 2.1 | 17.2 | 1.4 |
| 9 1 1 | 1.4488 | 64.24 | 4 | 44.5 | 0.3 | 41.6 | 7.8 |
| 7 3 −3 | 1.4335 | 65.01 | 4 | 145.4 | 3.1 | 19.0 | 1.6 |
| 8 0 2 | 1.4268 | 65.35 | 2 | 166.6 | 2.0 | 26.2 | 1.5 |
| 9 3 −1 | 1.4171 | 65.85 | 4 | 364.4 | 18.9 | 143.1 | 89.7 |
| 0 6 0 | 1.4151 | 65.96 | 2 | 391.0 | 10.8 | 146.1 | 46.6 |
| 9 1 −3 | 1.4130 | 66.07 | 4 | 40.5 | 0.2 | 25.6 | 2.9 |
| 10 2 −1 | 1.3926 | 67.17 | 4 | 121.6 | 2.0 | 19.3 | 1.6 |
| 1 3 −4 | 1.3914 | 67.23 | 4 | 170.0 | 3.9 | 26.2 | 2.9 |
| 9 3 0 | 1.3904 | 67.28 | 4 | 36.1 | 0.2 | 56.7 | 13.6 |
| 6 2 −4 | 1.3903 | 67.29 | 4 | 128.8 | 2.3 | 57.6 | 14.1 |
| 5 5 1 | 1.3892 | 67.35 | 4 | 146.4 | 2.9 | 18.7 | 1.5 |
| 5 5 −2 | 1.3869 | 67.48 | 4 | 203.6 | 5.6 | 34.9 | 5.1 |
| 2 2 4 | 1.3849 | 67.59 | 4 | 155.8 | 3.3 | 23.4 | 2.3 |
| 3 5 2 | 1.3842 | 67.63 | 4 | 88.4 | 1.1 | 20.8 | 1.8 |
| 0 6 1 | 1.3804 | 67.84 | 4 | 81.2 | 0.9 | 39.6 | 6.6 |
| 9 3 −2 | 1.3743 | 68.18 | 4 | 71.5 | 0.7 | 32.4 | 4.4 |
| 7 3 2 | 1.3691 | 68.48 | 4 | 163.3 | 3.5 | 17.4 | 1.3 |
| 6 4 −3 | 1.3663 | 68.64 | 4 | 96.5 | 1.2 | 44.4 | 8.1 |
| 10 2 0 | 1.3609 | 68.95 | 4 | 138.3 | 2.5 | 21.8 | 2.0 |
| 10 2 −2 | 1.3580 | 69.11 | 4 | 110.0 | 1.6 | 19.5 | 1.6 |
| 6 2 3 | 1.3507 | 69.54 | 4 | 121.1 | 1.9 | 57.4 | 13.4 |
| 5 3 3 | 1.3493 | 69.63 | 4 | 71.1 | 0.6 | 17.7 | 1.3 |

## Limits

Texture, absorption, anomalous scattering and diffuse scattering are left out. Each ordering is periodic, so lines that come only from its order would be weaker, broader or absent in a disordered sample. With the force constants interpolated between the supercell's own wave vectors, S32 has imaginary modes down to 0.42i THz, which are left out of any sum that meets them. At q = (3/23, 1/23, 3/23) in the conventional cell's reciprocal axes, interpolation gives 0.42i THz, and a supercell that holds that wave vector gives 0.49 THz. So that mode is an artefact of the interpolation. False softness tends to overstate the atoms' thermal motion, and makes other values that hang on the lowest modes less sure. No separate long-range electric term is added to the phonons, so the splitting of longitudinal from transverse optical modes is missing at Γ and rough near it.
